# The vibrations of FrMnCl3

The nominal charges in FrMnCl3 are Fr +1, Mn +2 and Cl -1. These are the harmonic vibrations of its low states, in the open learned potential PET-MAD (pet-mad-s v1.6.0), an open potential that learned r²SCAN.

## S1, at 0.0 meV/atom

Harmonic phonons, in a supercell of 60 atoms: the mean frequency is 4.77 THz and the highest 12.16 THz.
This small supercell only interpolates most wave vectors, so imaginary modes in it are weak evidence of instability. They came out at q = (0, 0.5, 0.5), 0.35i THz.
The zero-point energy is 29.6 meV/atom. The vibrational free energy is -39.2 meV/atom at 300 K and -380.2 at 900 K, with entropies of 4.71 and 7.92 k per atom.

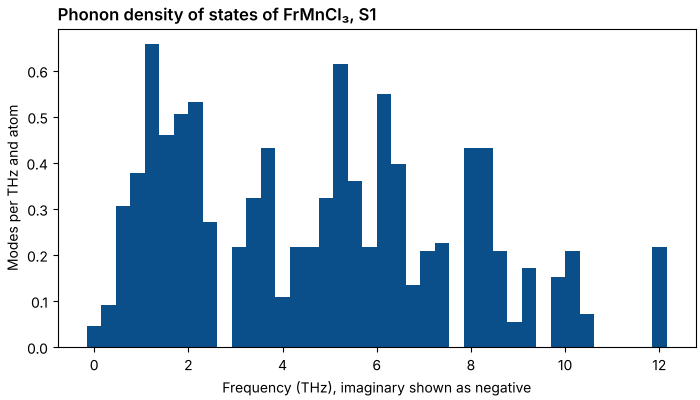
The harmonic phonon density of states of S1, from a supercell of 60 atoms in the learned potential. The mean frequency is 4.77 THz and the highest 12.16 THz.
